# Growing a film: the amorphous limit and substrates: La2GaCu10Si5Sb6, polymorph F1

La2GaCu10Si5Sb6 is treated as an alloy, with no charges.

Five copies of S1, of 96 atoms each, were melted in the learned potential at 2000 K, which is superheated and no melting point, and held there for 8 ps. Each liquid was relaxed as it stood, and also cooled from 1500 to 400 K at 34.4 K/ps and then relaxed.

To melt it, the crystal was expanded and heated in steps. The slowest element's mean square displacement in each step, as the median of the five, and then in each held liquid over its second half:
```
1200 K  0.93 Å²
1600 K  1.52 Å²
2000 K  7.09 Å²
in the liquids: 10.1 16.4 8.3 10.7 7.6 Å²
```

Energies in meV/atom at 0 K. Strongest Bragg peak (S1 has 1.00; above 0.5 not counted as a glass).
```
melt  quench   E - E(S1)  V/V(S1)  Bragg peak
   1  at once     +137.5     1.05        0.22
   2  at once     +137.6     1.04        0.22
   3  at once     +116.4     1.04        0.20
   4  at once     +103.2     1.03        0.27
   5  at once     +119.5     1.03        0.20
   1  cooled       +94.2     1.03        0.18
   2  cooled       +84.9     1.02        0.25
   3  cooled       +79.6     1.04        0.23
   4  cooled      +103.6     1.02        0.20
   5  cooled       +93.5     1.03        0.30
at once: 5 glasses, lowest +103.2, mean +122.8, standard deviation 14.8
cooled: 5 glasses, lowest +79.6, mean +91.2, standard deviation 9.3
```

The samples are small and were cooled in picoseconds, so a real amorphous film would lie lower, and the limit is an upper bound. The standard deviation is between melts, and leaves out the error of the potential. Only lattices were compared, with nothing calculated of the interface or of reactions at it. Matches in large cells often arise by chance.

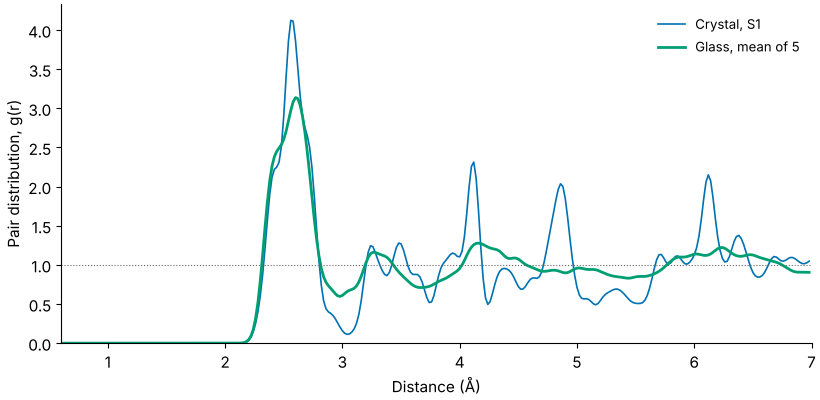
The pair distribution of all atoms in S1 and in the cooled glasses, broadened by 0.05 Å.

Each close polymorph's matches follow. Planes are indexed in the conventional cell on the first line, and a positive strain stretches the film.

```
F1: Cm, a b c 11.555 4.132 18.348, angles 90.0 94.6 90.0, from DFT, at this ordering's positions with shared sites taken as one
substrate  face        film plane  cells, film:substrate  area (Å²)  film's strains (%)
InP        (1 1 0)     (0 0 1)                       2:2       49.0  +1.89 +0.74
MgO        (1 1 0)     (0 0 1)                       2:4       49.6  +2.48 +1.33
substrates that match: 2 of 29
```

```
F1-2: P1, a b c 6.140 8.287 18.262, angles 90.0 94.1 109.9, from DFT
substrate  face        film plane  cells, film:substrate  area (Å²)  film's strains (%)
InP        (1 1 0)     (0 0 1)                       2:4       98.0  +1.96 +0.45
MgO        (1 1 0)     (0 0 1)                       2:8       99.2  +2.55 +1.03
Al2O3      (0 0 0 1)   (0 0 1)                       2:5       97.7  +2.82 -0.73
SiC        (0 0 0 1)   (0 1 0)                      1:14      114.6  +2.49 -0.06
substrates that match: 4 of 29
```

```
S19: Cm, a b c 11.619 4.146 18.189, angles 90.0 94.0 90.0, from DFT
substrate  face        film plane  cells, film:substrate  area (Å²)  film's strains (%)
InP        (1 1 0)     (0 0 1)                       2:2       49.0  +1.32 +0.40
MgO        (1 1 0)     (0 0 1)                       2:4       49.6  +1.91 +0.98
substrates that match: 2 of 29
```

Those substrates' conventional cells, in Å, as relaxed in r²SCAN+rVV10:
```
InP      F-43m     5.887 5.887 5.887
MgO      Fm-3m     4.187 4.187 4.187
Al2O3    R-3c      4.750 4.750 12.962
SiC      P6_3mc    3.074 3.074 10.063
```
